# Inelastic neutron scattering: Al5Bi2Cl21, polymorph F1

The nominal charges in Al5Bi2Cl21 are Al +3, Bi +3 and Cl -1.

The phonons here are calculated in the learned interatomic potential that was used for the structure search.

A neutron that creates a phonon loses that phonon's energy, so the scattering at each momentum transfer Q maps the spectrum. For one mode of angular frequency ω and eigenvector e, the strength is |Σ b·exp(−Q·U·Q/2)·(Q·e)/√m|²·(n + 1)·ħ/(2ω). Σ runs over the primitive cell's N atoms, b is the natural element's coherent scattering length in pymatgen's table, U the atom's mean square displacement, m its mass and n the mode's occupation. The dynamical matrix is taken at Q with the atoms' positions in its phases, so e already holds the phase factor through which the atoms interfere. S(Q, E) is the sum of the strengths in an energy bin, averaged over the directions of Q, and divided by N and by the bin's width. Modes under 0.1 THz are left out.

Polymorph F1 is an ensemble of orderings. This covers ordering F1-1 (P1, 56 atoms), ordering F1-3 (P1, 56 atoms) and ordering F1-28 (P1, 56 atoms), which stand for 50%, 39% and 11% of its weight at 300 K, each for itself and for any uncalculated orderings that are assigned to it.

## Ordering F1-1

The phonons are the learned potential's, from a supercell of 1904 atoms. In each of 40 shells of Q, 0.25 1/Å thick, 100 vectors were drawn at random. The table gives S(Q, E) in thousandths of fm² per meV and atom, averaged over ranges of Q in 1/Å. Empty rows are skipped. Below the optical modes the scattering comes from few of the vectors, and is the least sure. Warming fills the low modes, but its thermal factor also weakens every one-phonon line, so the warm spectrum can lie under the cold one at high energies.

| Energy (meV) | 20 K, Q 0 to 2 | 20 K, Q 2 to 4 | 20 K, Q 4 to 6 | 20 K, Q 6 to 8 | 20 K, Q 8 to 10 | 300 K, Q 2 to 10 |
| --- | --- | --- | --- | --- | --- | --- |
| 0.0 to 1.5 | 0.8 | 56.2 | 61.8 | 246.3 | 426.3 | 787.7 |
| 1.5 to 3.0 | 6.3 | 154.2 | 362.3 | 629.2 | 994.9 | 1684.5 |
| 3.0 to 4.5 | 7.7 | 136.1 | 362.7 | 624.8 | 922.7 | 1207.7 |
| 4.5 to 6.0 | 8.4 | 114.8 | 308.5 | 501.0 | 762.0 | 814.8 |
| 6.0 to 7.5 | 8.6 | 85.7 | 237.6 | 384.9 | 573.8 | 495.5 |
| 7.5 to 9.0 | 8.7 | 78.3 | 208.6 | 346.6 | 519.6 | 354.5 |
| 9.0 to 10.5 | 8.4 | 79.8 | 197.0 | 350.5 | 509.1 | 299.9 |
| 10.5 to 12.0 | 6.9 | 63.1 | 164.8 | 278.1 | 413.8 | 226.7 |
| 12.0 to 13.5 | 11.9 | 102.2 | 259.5 | 449.6 | 659.5 | 330.2 |
| 13.5 to 15.0 | 10.9 | 90.2 | 225.1 | 397.5 | 592.9 | 280.0 |
| 15.0 to 16.5 | 7.4 | 61.8 | 158.8 | 281.2 | 416.1 | 192.2 |
| 16.5 to 18.0 | 7.0 | 56.4 | 140.8 | 258.7 | 371.3 | 162.7 |
| 18.0 to 19.5 | 8.2 | 56.2 | 142.2 | 257.9 | 383.0 | 157.1 |
| 19.5 to 21.0 | 5.6 | 40.5 | 101.1 | 188.7 | 280.6 | 107.2 |
| 21.0 to 22.5 | 5.3 | 41.9 | 99.5 | 172.3 | 274.2 | 97.4 |
| 22.5 to 24.0 | 6.9 | 53.2 | 129.0 | 226.4 | 332.4 | 121.6 |
| 24.0 to 25.5 | 6.9 | 57.9 | 138.0 | 257.8 | 367.7 | 134.2 |
| 25.5 to 27.0 | 5.8 | 43.6 | 106.8 | 195.7 | 282.6 | 97.1 |
| 27.0 to 28.5 | 4.7 | 34.9 | 86.4 | 162.0 | 227.4 | 76.6 |
| 28.5 to 30.0 | 5.4 | 36.4 | 92.0 | 154.5 | 235.9 | 74.8 |
| 30.0 to 31.5 | 6.2 | 41.3 | 104.5 | 178.3 | 260.3 | 83.9 |
| 31.5 to 33.0 | 6.4 | 39.3 | 102.2 | 176.2 | 246.4 | 78.5 |
| 33.0 to 34.5 | 4.8 | 28.6 | 71.4 | 124.5 | 175.0 | 53.4 |
| 34.5 to 36.0 | 2.9 | 15.8 | 40.6 | 69.5 | 105.4 | 29.3 |
| 36.0 to 37.5 | 2.8 | 13.3 | 30.9 | 60.5 | 84.3 | 25.2 |
| 37.5 to 39.0 | 8.8 | 42.4 | 94.3 | 186.8 | 265.7 | 83.1 |
| 39.0 to 40.5 | 1.5 | 5.1 | 15.8 | 27.9 | 36.1 | 12.1 |
| 40.5 to 42.0 | 2.0 | 7.7 | 22.9 | 39.1 | 54.3 | 17.0 |
| 42.0 to 43.5 | 2.4 | 8.3 | 26.7 | 47.4 | 64.7 | 19.4 |
| 43.5 to 45.0 | 1.1 | 4.1 | 13.1 | 24.7 | 32.0 | 9.7 |
| 45.0 to 46.5 | 0.7 | 2.5 | 8.7 | 14.3 | 21.0 | 6.0 |
| 46.5 to 48.0 | 0.6 | 2.5 | 8.0 | 13.7 | 18.8 | 5.6 |
| 48.0 to 49.5 | 0.6 | 2.1 | 7.1 | 13.4 | 16.8 | 5.1 |
| 49.5 to 51.0 | 1.7 | 5.6 | 18.4 | 32.9 | 43.4 | 13.0 |
| 51.0 to 52.5 | 0.9 | 3.2 | 10.6 | 18.1 | 25.0 | 7.4 |
| 52.5 to 54.0 | 0.7 | 2.5 | 8.5 | 13.1 | 20.5 | 5.8 |
| 54.0 to 55.5 | 0.4 | 1.3 | 4.9 | 8.1 | 11.2 | 3.3 |
| 55.5 to 57.0 | 0.2 | 0.9 | 2.2 | 3.3 | 5.8 | 1.5 |
| 57.0 to 58.5 | 0.1 | 0.5 | 1.4 | 1.9 | 1.7 | 0.8 |

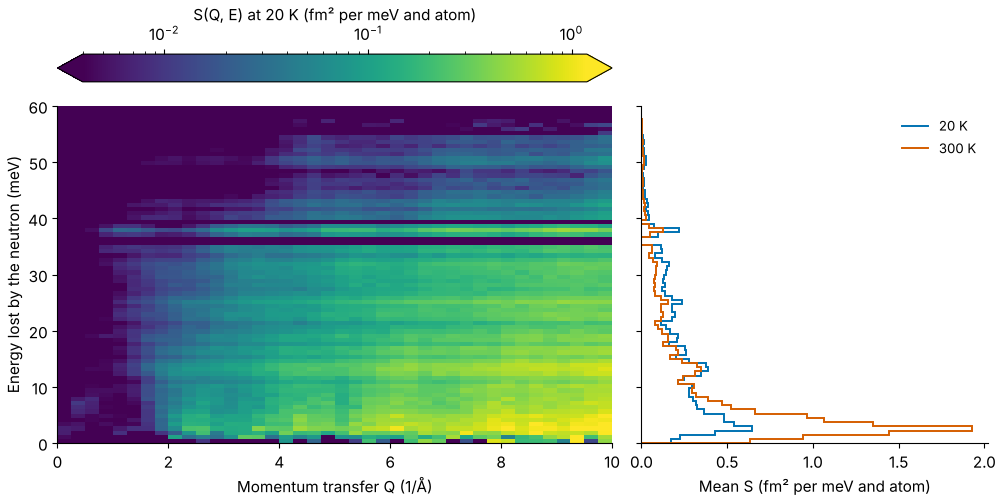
The coherent one-phonon scattering by a powder of ordering F1-1 at 20 K (left, on a logarithmic scale), and its mean over Q from 2 to 10 1/Å at two temperatures (right). The speckle comes from sampling 100 vectors in each shell of Q.

These are the peaks of the mean spectrum at 20 K. A peak is a bin, 0.75 meV wide, that stands over three combined standard errors above the dip between it and any higher one. The search starts after the first bin that lies wholly above 0.1 THz, and at most the ten highest are listed.

| Energy (meV) | THz | S (fm² per meV and atom) | Standard error of S over ten batches of directions |
| --- | --- | --- | --- |
| 2.6 | 0.64 | 0.6425 | ±0.0124 |
| 10.1 | 2.45 | 0.2923 | ±0.0036 |
| 13.1 | 3.18 | 0.3897 | ±0.0056 |
| 16.1 | 3.90 | 0.2589 | ±0.0029 |
| 19.1 | 4.63 | 0.2106 | ±0.0028 |
| 22.9 | 5.53 | 0.1938 | ±0.0025 |
| 25.1 | 6.08 | 0.2353 | ±0.0035 |
| 28.1 | 6.80 | 0.1369 | ±0.0012 |
| 31.9 | 7.71 | 0.1609 | ±0.0017 |
| 37.9 | 9.16 | 0.2210 | ±0.0033 |

## Ordering F1-3

The phonons are the learned potential's, from a supercell of 1904 atoms. In each of 40 shells of Q, 0.25 1/Å thick, 100 vectors were drawn at random. The table gives S(Q, E) in thousandths of fm² per meV and atom, averaged over ranges of Q in 1/Å. Empty rows are skipped. Below the optical modes the scattering comes from few of the vectors, and is the least sure. Warming fills the low modes, but its thermal factor also weakens every one-phonon line, so the warm spectrum can lie under the cold one at high energies.

| Energy (meV) | 20 K, Q 0 to 2 | 20 K, Q 2 to 4 | 20 K, Q 4 to 6 | 20 K, Q 6 to 8 | 20 K, Q 8 to 10 | 300 K, Q 2 to 10 |
| --- | --- | --- | --- | --- | --- | --- |
| 0.0 to 1.5 | 1.2 | 63.3 | 60.2 | 230.3 | 563.2 | 840.8 |
| 1.5 to 3.0 | 6.6 | 162.5 | 403.9 | 729.5 | 1040.8 | 1791.3 |
| 3.0 to 4.5 | 8.4 | 148.8 | 367.6 | 633.5 | 934.5 | 1187.3 |
| 4.5 to 6.0 | 8.2 | 102.6 | 296.4 | 466.1 | 703.3 | 749.5 |
| 6.0 to 7.5 | 8.6 | 89.2 | 239.9 | 389.4 | 592.3 | 494.1 |
| 7.5 to 9.0 | 9.1 | 81.9 | 216.2 | 351.0 | 523.1 | 346.2 |
| 9.0 to 10.5 | 8.0 | 74.8 | 189.6 | 332.6 | 483.4 | 280.0 |
| 10.5 to 12.0 | 8.6 | 78.2 | 195.9 | 331.3 | 506.6 | 263.4 |
| 12.0 to 13.5 | 11.4 | 97.7 | 250.0 | 432.6 | 632.7 | 308.4 |
| 13.5 to 15.0 | 8.6 | 71.6 | 177.3 | 325.1 | 468.9 | 219.2 |
| 15.0 to 16.5 | 8.2 | 67.0 | 170.7 | 312.0 | 465.3 | 206.2 |
| 16.5 to 18.0 | 7.8 | 61.6 | 156.9 | 275.6 | 397.3 | 171.5 |
| 18.0 to 19.5 | 7.8 | 53.9 | 137.2 | 250.4 | 371.7 | 150.6 |
| 19.5 to 21.0 | 5.7 | 41.5 | 101.5 | 185.7 | 282.0 | 104.4 |
| 21.0 to 22.5 | 5.2 | 39.9 | 98.2 | 166.0 | 254.8 | 91.6 |
| 22.5 to 24.1 | 6.5 | 52.7 | 126.3 | 221.3 | 333.8 | 117.1 |
| 24.1 to 25.6 | 7.8 | 62.6 | 146.8 | 275.7 | 388.6 | 139.6 |
| 25.6 to 27.1 | 5.2 | 39.3 | 96.6 | 179.9 | 255.1 | 85.5 |
| 27.1 to 28.6 | 5.1 | 37.0 | 92.6 | 169.1 | 242.8 | 80.3 |
| 28.6 to 30.1 | 5.6 | 36.9 | 95.5 | 159.5 | 242.0 | 75.4 |
| 30.1 to 31.6 | 5.9 | 40.2 | 96.8 | 172.1 | 241.1 | 77.3 |
| 31.6 to 33.1 | 6.9 | 44.4 | 110.6 | 187.1 | 271.7 | 82.6 |
| 33.1 to 34.6 | 4.7 | 25.3 | 68.3 | 116.4 | 167.1 | 47.9 |
| 34.6 to 36.1 | 2.4 | 12.9 | 32.6 | 59.6 | 85.2 | 23.0 |
| 36.1 to 37.6 | 4.0 | 19.3 | 45.2 | 87.4 | 122.5 | 36.4 |
| 37.6 to 39.1 | 7.6 | 36.7 | 80.5 | 159.3 | 226.1 | 69.9 |
| 39.1 to 40.6 | 2.3 | 8.2 | 24.6 | 44.2 | 58.8 | 18.8 |
| 40.6 to 42.1 | 1.7 | 6.0 | 18.9 | 31.4 | 45.5 | 13.4 |
| 42.1 to 43.6 | 1.7 | 6.2 | 19.5 | 34.2 | 45.3 | 13.9 |
| 43.6 to 45.1 | 1.3 | 4.6 | 15.6 | 28.2 | 36.3 | 10.8 |
| 45.1 to 46.6 | 0.7 | 2.8 | 8.7 | 17.3 | 21.8 | 6.4 |
| 46.6 to 48.1 | 0.5 | 1.8 | 6.2 | 9.8 | 15.3 | 4.2 |
| 48.1 to 49.6 | 1.1 | 3.5 | 11.6 | 21.4 | 27.1 | 8.2 |
| 49.6 to 51.1 | 1.3 | 4.5 | 15.2 | 26.0 | 35.5 | 10.3 |
| 51.1 to 52.6 | 1.0 | 3.7 | 12.1 | 20.6 | 29.2 | 8.4 |
| 52.6 to 54.1 | 0.6 | 2.4 | 8.1 | 12.5 | 18.6 | 5.4 |
| 54.1 to 55.6 | 0.4 | 1.1 | 4.1 | 7.0 | 10.6 | 2.9 |
| 55.6 to 57.1 | 0.2 | 0.8 | 2.1 | 3.4 | 4.9 | 1.4 |
| 57.1 to 58.6 | 0.1 | 0.6 | 1.5 | 1.8 | 2.0 | 0.8 |

These are the peaks of the mean spectrum at 20 K. A peak is a bin, 0.75 meV wide, that stands over three combined standard errors above the dip between it and any higher one. The search starts after the first bin that lies wholly above 0.1 THz, and at most the ten highest are listed.

| Energy (meV) | THz | S (fm² per meV and atom) | Standard error of S over ten batches of directions |
| --- | --- | --- | --- |
| 2.6 | 0.64 | 0.6966 | ±0.0144 |
| 10.1 | 2.45 | 0.2931 | ±0.0046 |
| 13.2 | 3.18 | 0.3871 | ±0.0036 |
| 16.2 | 3.91 | 0.2623 | ±0.0039 |
| 18.4 | 4.45 | 0.2162 | ±0.0025 |
| 22.9 | 5.54 | 0.2052 | ±0.0025 |
| 24.4 | 5.91 | 0.2291 | ±0.0031 |
| 27.4 | 6.63 | 0.1554 | ±0.0012 |
| 29.7 | 7.18 | 0.1451 | ±0.0014 |
| 32.7 | 7.91 | 0.1791 | ±0.0020 |

## Ordering F1-28

The phonons are the learned potential's, from a supercell of 1792 atoms. In each of 40 shells of Q, 0.25 1/Å thick, 100 vectors were drawn at random. The table gives S(Q, E) in thousandths of fm² per meV and atom, averaged over ranges of Q in 1/Å. Empty rows are skipped. Below the optical modes the scattering comes from few of the vectors, and is the least sure. Warming fills the low modes, but its thermal factor also weakens every one-phonon line, so the warm spectrum can lie under the cold one at high energies.

| Energy (meV) | 20 K, Q 0 to 2 | 20 K, Q 2 to 4 | 20 K, Q 4 to 6 | 20 K, Q 6 to 8 | 20 K, Q 8 to 10 | 300 K, Q 2 to 10 |
| --- | --- | --- | --- | --- | --- | --- |
| 0.0 to 1.5 | 1.6 | 37.3 | 163.3 | 210.3 | 367.8 | 863.8 |
| 1.5 to 3.0 | 7.3 | 142.5 | 453.5 | 741.8 | 1050.3 | 1768.2 |
| 3.0 to 4.5 | 8.9 | 159.2 | 373.7 | 686.7 | 941.1 | 1231.3 |
| 4.5 to 6.0 | 8.8 | 115.2 | 294.9 | 537.9 | 764.4 | 787.7 |
| 6.0 to 7.5 | 8.0 | 83.0 | 210.3 | 359.0 | 513.7 | 445.9 |
| 7.5 to 9.0 | 8.3 | 84.0 | 206.4 | 382.6 | 515.1 | 364.1 |
| 9.0 to 10.5 | 7.8 | 70.5 | 179.8 | 308.7 | 438.4 | 244.7 |
| 10.5 to 12.0 | 7.9 | 72.1 | 178.0 | 322.1 | 460.4 | 242.6 |
| 12.0 to 13.5 | 12.1 | 100.4 | 264.9 | 462.4 | 661.8 | 324.0 |
| 13.5 to 15.0 | 10.3 | 89.6 | 227.4 | 401.6 | 582.2 | 271.5 |
| 15.0 to 16.4 | 8.7 | 72.5 | 181.8 | 327.3 | 469.7 | 210.7 |
| 16.4 to 17.9 | 7.6 | 55.3 | 141.7 | 251.3 | 372.7 | 153.1 |
| 17.9 to 19.4 | 8.5 | 58.2 | 142.9 | 250.6 | 366.6 | 146.3 |
| 19.4 to 20.9 | 5.8 | 42.7 | 107.4 | 187.5 | 276.6 | 104.4 |
| 20.9 to 22.4 | 5.2 | 41.4 | 99.6 | 176.7 | 260.8 | 92.6 |
| 22.4 to 23.9 | 6.5 | 52.6 | 125.4 | 228.7 | 338.0 | 117.0 |
| 23.9 to 25.4 | 6.4 | 51.4 | 131.1 | 226.8 | 337.5 | 117.9 |
| 25.4 to 26.9 | 5.3 | 42.1 | 101.3 | 176.4 | 268.9 | 89.0 |
| 26.9 to 28.4 | 5.8 | 41.5 | 100.8 | 176.1 | 256.9 | 81.4 |
| 28.4 to 29.9 | 5.2 | 34.9 | 84.5 | 148.6 | 221.4 | 66.3 |
| 29.9 to 31.4 | 6.5 | 45.4 | 105.5 | 191.1 | 282.8 | 86.0 |
| 31.4 to 32.9 | 5.8 | 37.0 | 87.4 | 154.0 | 227.0 | 65.2 |
| 32.9 to 34.4 | 5.2 | 30.4 | 79.6 | 137.3 | 196.6 | 56.1 |
| 34.4 to 35.9 | 3.0 | 16.7 | 44.7 | 75.8 | 111.9 | 30.0 |
| 35.9 to 37.4 | 2.4 | 10.5 | 26.0 | 48.1 | 68.9 | 19.6 |
| 37.4 to 38.9 | 9.2 | 42.5 | 101.5 | 188.0 | 270.9 | 81.8 |
| 38.9 to 40.4 | 2.6 | 10.1 | 30.3 | 52.9 | 74.3 | 22.7 |
| 40.4 to 41.9 | 1.2 | 4.2 | 13.0 | 20.2 | 31.7 | 9.0 |
| 41.9 to 43.4 | 1.8 | 6.5 | 21.0 | 35.5 | 50.7 | 14.4 |
| 43.4 to 44.9 | 1.1 | 3.7 | 12.6 | 22.4 | 30.7 | 8.4 |
| 44.9 to 46.3 | 1.1 | 4.2 | 13.8 | 22.8 | 33.0 | 9.2 |
| 46.3 to 47.8 | 0.5 | 1.8 | 6.3 | 11.1 | 16.7 | 4.4 |
| 47.8 to 49.3 | 1.0 | 3.2 | 11.7 | 20.8 | 26.5 | 7.8 |
| 49.3 to 50.8 | 1.2 | 3.7 | 13.0 | 23.5 | 32.9 | 9.0 |
| 50.8 to 52.3 | 0.9 | 3.3 | 10.9 | 19.3 | 27.4 | 7.6 |
| 52.3 to 53.8 | 0.8 | 2.8 | 8.8 | 16.0 | 21.8 | 6.2 |
| 53.8 to 55.3 | 0.4 | 1.4 | 5.2 | 8.3 | 10.5 | 3.2 |
| 55.3 to 56.8 | 0.1 | 0.6 | 2.5 | 4.3 | 5.7 | 1.6 |
| 56.8 to 58.3 | 0.1 | 0.2 | 0.6 | 1.1 | 1.6 | 0.4 |

These are the peaks of the mean spectrum at 20 K. A peak is a bin, 0.75 meV wide, that stands over three combined standard errors above the dip between it and any higher one. The search starts after the first bin that lies wholly above 0.1 THz, and at most the ten highest are listed.

| Energy (meV) | THz | S (fm² per meV and atom) | Standard error of S over ten batches of directions |
| --- | --- | --- | --- |
| 2.6 | 0.63 | 0.7086 | ±0.0212 |
| 7.8 | 1.90 | 0.3110 | ±0.0053 |
| 10.8 | 2.62 | 0.2747 | ±0.0038 |
| 12.3 | 2.98 | 0.3986 | ±0.0051 |
| 13.8 | 3.34 | 0.3910 | ±0.0053 |
| 15.3 | 3.71 | 0.2763 | ±0.0036 |
| 18.3 | 4.43 | 0.2267 | ±0.0034 |
| 23.5 | 5.69 | 0.1957 | ±0.0027 |
| 31.0 | 7.50 | 0.1640 | ±0.0016 |
| 37.8 | 9.13 | 0.2015 | ±0.0023 |

## Limits

As a test, six supercells were drawn from the harmonic phonons' own distribution of displacements, with zero-point motion. This is the rms force that the harmonic constants miss in them, as a share of the whole, at the first of 100, 300 and 600 K where it passes 40%. The test's supercell is smaller than the phonons', and has harmonic constants of its own. A large share need not shift an element's mean frequency much.

| T (K) | All atoms of ordering F1-3 | Al | Cl | Bi |
| --- | --- | --- | --- | --- |
| 600 | 39% | 42% | 38% | 44% |

| T (K) | All atoms of ordering F1-28 | Al | Bi | Cl |
| --- | --- | --- | --- | --- |
| 600 | 40% | 43% | 40% | 39% |

The bars cover the sampling alone. Incoherent scattering, absorption, scattering by several phonons and the modes' widths are left out, as is which Q and E an instrument can reach. With the force constants interpolated between the supercell's own wave vectors, ordering F1-28 has imaginary modes down to 0.10i THz, which are left out of any sum that meets them. At q = (1/14, −1/14, −1/14) in the conventional cell's reciprocal axes, interpolation gives 0.10i THz, and a supercell that holds that wave vector gives 0.11 THz. So that mode is an artefact of the interpolation. For Bi in ordering F1-3 44% of the rms force isn't harmonic at 600 K, so that element's motion is rough from there. In ordering F1-28 40% of the rms force at 600 K isn't harmonic, so its values at that temperature and above are rough. No separate long-range electric term is added to the phonons, so the splitting of longitudinal from transverse optical modes is missing at Γ and rough near it.
